# Absorption with the atoms in motion: Sr4Cu8Si5Se3O24, polymorph S12

The nominal charges in Sr4Cu8Si5Se3O24 are Sr +2, Cu +1, Si +4, Se +4 and O -2.

## Absorption with the atoms in motion, of Sr4Cu8Si5Se3O24 in polymorph S12

Structure: S12 (P1), 44 atoms

Displacing a supercell's atoms lets light drive transitions that the static crystal forbids, by momentum or by symmetry, and it shifts and smears the allowed ones. So the independent-particle spectrum of the main supercell of 132 atoms, from the calculation of the gap against temperature, is compared at rest and as displaced for 300 K. Each is VASP's, in r²SCAN+rVV10 at the held density, on a 3×3×3 mesh of 14 distinct wave vectors, with Gaussians of 0.1 eV. It is used up to 5.93 eV, within which the empty bands cover every transition. The density comes from one wave vector and the mesh need not have the crystal's symmetry, so directions that should be alike can differ a little.

### At rest

The least gap on the mesh is 1.9275 eV. VASP printed these diagonal components:

```
  frequency dependent IMAGINARY DIELECTRIC FUNCTION (independent particle, no local field effects) density-density
     E(ev)      X         Y         Z
    1.000000    0.000000    0.000000    0.000000
    1.100000    0.000000    0.000000    0.000000
    1.200000    0.000000    0.000000    0.000000
    1.300000    0.000000    0.000000    0.000000
    1.400000    0.000000    0.000000    0.000000
    1.500000    0.000000    0.000000    0.000000
    1.600000    0.000000    0.000000    0.000000
    1.700000    0.000051    0.000001    0.000056
    1.800000    0.002842    0.000186    0.003438
    1.900000    0.030164    0.006347    0.043434
    2.000000    0.100849    0.057602    0.189896
    2.100000    0.157835    0.166007    0.391752
    2.200000    0.191355    0.278778    0.480560
    2.300000    0.256330    0.541816    0.810000
    2.400000    0.403309    0.789508    1.012629
    2.500000    0.769245    1.454142    1.265007
    2.600000    1.000110    1.789666    1.410948
    2.700000    1.121872    1.759954    1.245685
    2.800000    1.602969    1.731093    1.124674
    2.900000    1.950843    1.790390    1.067397
    3.000000    1.701963    1.933765    0.917909
    3.100000    1.156943    1.737861    0.925104
    3.200000    1.025624    1.673434    1.115930
    3.300000    1.305506    1.871186    1.326600
    3.400000    1.766712    2.072759    1.598539
    3.500000    2.136840    1.954492    1.755751
    3.600000    2.309353    1.845989    1.757132
    3.700000    2.289056    2.094712    1.696536
    3.800000    2.147886    2.473839    1.761195
    3.900000    2.234747    2.535021    1.922891
    4.000000    2.472780    2.587202    1.892043
    4.100000    2.709605    2.393244    1.722835
    4.200000    2.615306    2.070446    1.648182
    4.300000    2.585750    2.058186    1.624105
    4.400000    2.657463    2.195720    1.685718
    4.500000    2.511101    2.033151    1.650999
    4.600000    2.088764    1.916792    1.550831
    4.700000    1.696040    2.078858    1.547817
    4.800000    1.598234    2.011260    1.533050
    4.900000    1.736271    1.756457    1.467853
    5.000000    1.994266    1.620555    1.509225
    5.100000    1.799282    1.556050    1.572602
    5.200000    1.633382    1.655328    1.672175
    5.300000    1.698750    1.781593    1.849051
    5.400000    1.725397    1.914609    2.046942
    5.500000    1.744032    2.084503    2.254831
    5.600000    1.996928    2.189870    2.321650
    5.700000    2.254909    2.371295    2.213634
    5.800000    2.338532    2.552736    2.084928
    5.900000    2.334175    2.658852    2.140178
```

### At 300 K, pattern 1, forward

The least gap on the mesh is 1.5054 eV. VASP printed these diagonal components:

```
  frequency dependent IMAGINARY DIELECTRIC FUNCTION (independent particle, no local field effects) density-density
     E(ev)      X         Y         Z
    1.000000    0.000000    0.000000    0.000000
    1.100000    0.000000    0.000000    0.000000
    1.200000    0.000000    0.000001    0.000002
    1.300000    0.000120    0.000254    0.000538
    1.400000    0.005222    0.009185    0.019632
    1.500000    0.045172    0.053761    0.112122
    1.600000    0.109560    0.085680    0.171522
    1.700000    0.125122    0.091185    0.196328
    1.800000    0.177583    0.104863    0.186035
    1.900000    0.266196    0.196317    0.222926
    2.000000    0.396476    0.377922    0.443446
    2.100000    0.491006    0.518029    0.836000
    2.200000    0.494951    0.607562    1.229045
    2.300000    0.653686    0.837858    1.174451
    2.400000    0.803096    1.178111    0.963472
    2.500000    0.913601    1.197857    0.993703
    2.600000    1.101385    1.230870    1.120487
    2.700000    1.357817    1.369361    1.218426
    2.800000    1.543502    1.423818    1.483421
    2.900000    1.443130    1.458099    1.436543
    3.000000    1.417569    1.552881    1.328530
    3.100000    1.453222    1.854910    1.362342
    3.200000    1.519752    1.927102    1.391011
    3.300000    1.724416    2.012067    1.470320
    3.400000    1.982310    2.299281    1.660470
    3.500000    2.189955    2.428563    1.815169
    3.600000    2.347642    2.362822    1.991413
    3.700000    2.511084    2.545588    1.911478
    3.800000    2.487492    2.658550    1.736106
    3.900000    2.376021    2.482986    1.722172
    4.000000    2.395000    2.404713    1.755256
    4.100000    2.496814    2.454269    1.702853
    4.200000    2.415740    2.370168    1.617024
    4.300000    2.240580    2.337603    1.654072
    4.400000    2.201667    2.449676    1.785149
    4.500000    2.052695    2.356141    1.792078
    4.600000    1.840570    2.148414    1.703131
    4.700000    1.876551    1.979670    1.638953
    4.800000    1.934832    1.929797    1.640730
    4.900000    1.886008    1.942527    1.671627
    5.000000    1.855267    1.998869    1.753643
    5.100000    1.878954    2.093615    1.863908
    5.200000    1.848376    2.115522    1.926215
    5.300000    1.827061    2.024012    1.945505
    5.400000    1.847198    2.030371    2.010916
    5.500000    1.948432    2.083910    2.059129
    5.600000    2.091029    2.083705    2.040938
    5.700000    2.228250    2.172020    2.119582
    5.800000    2.288042    2.388699    2.247266
    5.900000    2.380724    2.605513    2.368742
```

### At 300 K, pattern 1, reversed

The least gap on the mesh is 1.5866 eV. VASP printed these diagonal components:

```
  frequency dependent IMAGINARY DIELECTRIC FUNCTION (independent particle, no local field effects) density-density
     E(ev)      X         Y         Z
    1.000000    0.000000    0.000000    0.000000
    1.100000    0.000000    0.000000    0.000000
    1.200000    0.000000    0.000000    0.000000
    1.300000    0.000000    0.000000    0.000000
    1.400000    0.000068    0.000027    0.000034
    1.500000    0.001626    0.000726    0.001067
    1.600000    0.009215    0.004446    0.006799
    1.700000    0.029472    0.015796    0.019265
    1.800000    0.079462    0.054939    0.049359
    1.900000    0.126485    0.150805    0.096274
    2.000000    0.204229    0.500910    0.246793
    2.100000    0.299864    0.801996    0.388741
    2.200000    0.360406    0.933339    0.547475
    2.300000    0.425065    1.109197    0.873086
    2.400000    0.619780    1.562343    0.992362
    2.500000    0.985145    1.996878    0.976562
    2.600000    1.183628    1.710241    0.960742
    2.700000    1.244110    1.719963    1.037775
    2.800000    1.322373    1.904495    1.164035
    2.900000    1.389693    1.838899    1.207480
    3.000000    1.422746    1.716903    1.267365
    3.100000    1.448716    1.733261    1.404863
    3.200000    1.545562    1.817988    1.405706
    3.300000    1.734625    1.980692    1.483431
    3.400000    1.740930    2.063741    1.478705
    3.500000    1.803130    2.154795    1.583606
    3.600000    1.932907    2.164655    1.679327
    3.700000    2.084332    2.155186    1.615329
    3.800000    2.080496    2.178675    1.698576
    3.900000    2.133351    2.118468    1.816545
    4.000000    2.334402    2.088861    1.839985
    4.100000    2.370128    2.050305    1.751567
    4.200000    2.314739    2.043850    1.712971
    4.300000    2.369291    2.026769    1.585576
    4.400000    2.464564    1.994779    1.507456
    4.500000    2.387283    2.005107    1.508822
    4.600000    2.252144    1.939916    1.495778
    4.700000    2.030757    1.831521    1.555108
    4.800000    1.959571    1.858072    1.734393
    4.900000    2.016756    1.813023    1.875056
    5.000000    2.094710    1.758054    1.882860
    5.100000    2.092710    1.855017    1.977852
    5.200000    2.067670    1.989028    2.127144
    5.300000    2.037628    2.184280    2.240337
    5.400000    2.057709    2.410926    2.344963
    5.500000    2.089626    2.405245    2.390602
    5.600000    2.103316    2.425012    2.398646
    5.700000    2.189667    2.519664    2.438883
    5.800000    2.317503    2.595470    2.435419
    5.900000    2.384789    2.671097    2.432697
```

### At 300 K, pattern 2, forward

The least gap on the mesh is 1.3676 eV. VASP printed these diagonal components:

```
  frequency dependent IMAGINARY DIELECTRIC FUNCTION (independent particle, no local field effects) density-density
     E(ev)      X         Y         Z
    1.000000    0.000000    0.000000    0.000000
    1.100000    0.000001    0.000004    0.000000
    1.200000    0.000115    0.000439    0.000043
    1.300000    0.001968    0.006336    0.000758
    1.400000    0.010293    0.013694    0.002897
    1.500000    0.024812    0.009536    0.008204
    1.600000    0.027050    0.026161    0.024917
    1.700000    0.039442    0.085270    0.095385
    1.800000    0.118408    0.152071    0.209495
    1.900000    0.232404    0.346127    0.309386
    2.000000    0.285663    0.853589    0.460804
    2.100000    0.313465    1.410331    0.672660
    2.200000    0.365657    1.341286    0.769223
    2.300000    0.379431    0.956090    0.714308
    2.400000    0.423403    1.027710    0.788590
    2.500000    0.697145    1.350053    0.910664
    2.600000    1.071344    1.565134    0.924653
    2.700000    1.278497    1.436831    0.810551
    2.800000    1.228769    1.238510    0.797531
    2.900000    1.181623    1.370810    0.993386
    3.000000    1.335280    1.523459    1.136235
    3.100000    1.581432    1.633591    1.311804
    3.200000    1.854593    1.810352    1.631146
    3.300000    1.841810    1.831094    1.678153
    3.400000    1.791167    1.915291    1.686363
    3.500000    1.798342    1.937718    1.581924
    3.600000    1.898619    1.909981    1.586426
    3.700000    1.973520    2.084816    1.683716
    3.800000    2.176286    2.414981    1.849220
    3.900000    2.477552    2.664534    1.746661
    4.000000    2.601370    2.722446    1.633832
    4.100000    2.520115    2.524150    1.592596
    4.200000    2.473366    2.251568    1.572039
    4.300000    2.508103    2.194799    1.551109
    4.400000    2.415084    2.204597    1.557949
    4.500000    2.252031    2.164980    1.549758
    4.600000    2.139142    2.038594    1.471618
    4.700000    2.108093    1.930677    1.480889
    4.800000    2.011575    1.913345    1.501578
    4.900000    1.859510    1.825057    1.508400
    5.000000    1.733698    1.752217    1.556039
    5.100000    1.687218    1.817885    1.637829
    5.200000    1.763343    1.851648    1.720689
    5.300000    1.897255    1.892227    1.816517
    5.400000    1.958892    1.990333    1.975292
    5.500000    1.978775    2.090282    2.128447
    5.600000    2.073346    2.229509    2.290591
    5.700000    2.253514    2.364795    2.442532
    5.800000    2.297066    2.436353    2.492581
    5.900000    2.309984    2.489716    2.494887
```

### At 300 K, pattern 2, reversed

The least gap on the mesh is 1.3390 eV. VASP printed these diagonal components:

```
  frequency dependent IMAGINARY DIELECTRIC FUNCTION (independent particle, no local field effects) density-density
     E(ev)      X         Y         Z
    1.000000    0.000000    0.000000    0.000000
    1.100000    0.000002    0.000012    0.000004
    1.200000    0.000119    0.000729    0.000210
    1.300000    0.001530    0.010416    0.001932
    1.400000    0.007761    0.060217    0.005138
    1.500000    0.012884    0.087447    0.008021
    1.600000    0.025220    0.041885    0.042113
    1.700000    0.113559    0.077970    0.147869
    1.800000    0.240797    0.155945    0.260878
    1.900000    0.197113    0.165376    0.388290
    2.000000    0.339407    0.314266    0.551217
    2.100000    0.582470    0.524145    0.897325
    2.200000    0.675904    0.740322    0.909735
    2.300000    0.824040    0.973885    0.905664
    2.400000    1.020564    1.261929    1.096186
    2.500000    1.148315    1.528278    1.225570
    2.600000    1.308501    1.608241    1.217253
    2.700000    1.485635    1.702468    1.202168
    2.800000    1.629729    1.836813    1.290648
    2.900000    1.523557    1.845045    1.325779
    3.000000    1.661426    1.760367    1.394866
    3.100000    1.967845    1.826424    1.524886
    3.200000    1.922187    2.071869    1.506959
    3.300000    1.892485    2.161974    1.581789
    3.400000    2.180002    2.082319    1.796971
    3.500000    2.314699    2.113558    1.900161
    3.600000    2.243813    2.154765    1.986049
    3.700000    2.212584    2.288232    2.005336
    3.800000    2.305463    2.350339    1.974083
    3.900000    2.289698    2.224415    1.914217
    4.000000    2.324797    2.165447    1.893989
    4.100000    2.411481    2.143988    1.861458
    4.200000    2.321863    2.076801    1.670185
    4.300000    2.213438    2.048906    1.573167
    4.400000    2.206397    1.991296    1.609905
    4.500000    2.224024    2.025615    1.664346
    4.600000    2.218416    2.044232    1.748065
    4.700000    2.185074    2.001024    1.808192
    4.800000    2.165091    2.019102    1.867097
    4.900000    2.077630    2.032452    1.967977
    5.000000    1.966651    2.050244    1.991235
    5.100000    1.981826    2.063123    2.003214
    5.200000    1.997344    2.095204    2.071120
    5.300000    2.032555    2.347280    2.187589
    5.400000    2.095646    2.694788    2.328696
    5.500000    2.197064    2.912837    2.423006
    5.600000    2.306608    2.915431    2.433921
    5.700000    2.379323    2.933221    2.440411
    5.800000    2.450439    2.940700    2.504885
    5.900000    2.528715    2.802619    2.598647
```

### The onset and the weight

VASP's data file has the same curves more finely. Averaged over the three directions, over steps of 0.02 eV, and over each pair of arrangements, they are:

```
E (eV), at rest, pattern 1, pattern 2
1.16 0.0000 0.0000 0.0001
1.18 0.0000 0.0000 0.0001
1.20 0.0000 0.0000 0.0003
1.22 0.0000 0.0000 0.0005
1.24 0.0000 0.0000 0.0009
1.26 0.0000 0.0000 0.0016
1.28 0.0000 0.0001 0.0025
1.30 0.0000 0.0002 0.0038
1.32 0.0000 0.0004 0.0056
1.34 0.0000 0.0008 0.0078
1.36 0.0000 0.0017 0.0104
1.38 0.0000 0.0033 0.0134
1.40 0.0000 0.0058 0.0167
1.42 0.0000 0.0095 0.0198
1.44 0.0000 0.0146 0.0224
1.46 0.0000 0.0209 0.0243
1.48 0.0000 0.0281 0.0251
1.50 0.0000 0.0357 0.0251
1.52 0.0000 0.0431 0.0246
1.54 0.0000 0.0498 0.0242
1.56 0.0000 0.0555 0.0248
1.58 0.0000 0.0603 0.0270
1.60 0.0000 0.0645 0.0314
1.62 0.0000 0.0682 0.0384
1.64 0.0000 0.0714 0.0483
1.66 0.0000 0.0743 0.0608
1.68 0.0000 0.0769 0.0760
1.70 0.0000 0.0796 0.0934
1.72 0.0001 0.0827 0.1124
1.74 0.0002 0.0868 0.1323
1.76 0.0005 0.0926 0.1524
1.78 0.0011 0.0999 0.1716
1.80 0.0022 0.1088 0.1895
1.82 0.0040 0.1188 0.2058
1.84 0.0070 0.1298 0.2211
1.86 0.0115 0.1424 0.2364
1.88 0.0180 0.1576 0.2533
1.90 0.0268 0.1769 0.2734
1.92 0.0384 0.2018 0.2984
1.94 0.0532 0.2333 0.3298
1.96 0.0712 0.2715 0.3684
1.98 0.0924 0.3151 0.4147
2.00 0.1162 0.3616 0.4678
2.02 0.1420 0.4083 0.5255
2.04 0.1685 0.4522 0.5846
2.06 0.1942 0.4916 0.6411
2.08 0.2179 0.5258 0.6914
2.10 0.2383 0.5558 0.7328
2.12 0.2552 0.5830 0.7641
2.14 0.2694 0.6094 0.7853
2.16 0.2825 0.6366 0.7974
2.18 0.2974 0.6653 0.8017
2.20 0.3174 0.6955 0.8001
2.22 0.3454 0.7264 0.7948
2.24 0.3829 0.7572 0.7884
2.26 0.4294 0.7872 0.7842
2.28 0.4819 0.8164 0.7849
2.30 0.5358 0.8456 0.7928
2.32 0.5863 0.8759 0.8088
2.34 0.6298 0.9082 0.8326
2.36 0.6660 0.9433 0.8630
2.38 0.6990 0.9808 0.8982
2.40 0.7360 1.0199 0.9365
2.42 0.7857 1.0588 0.9769
2.44 0.8549 1.0956 1.0186
2.46 0.9452 1.1285 1.0608
2.48 1.0514 1.1559 1.1027
2.50 1.1622 1.1769 1.1432
2.52 1.2632 1.1914 1.1807
2.54 1.3414 1.2006 1.2139
2.56 1.3891 1.2064 1.2420
2.58 1.4061 1.2113 1.2647
2.60 1.3995 1.2181 1.2822
2.62 1.3810 1.2290 1.2953
2.64 1.3628 1.2452 1.3047
2.66 1.3542 1.2670 1.3113
2.68 1.3592 1.2939 1.3160
2.70 1.3763 1.3247 1.3193
2.72 1.4006 1.3581 1.3222
2.74 1.4265 1.3919 1.3251
2.76 1.4496 1.4240 1.3284
2.78 1.4690 1.4518 1.3324
2.80 1.4863 1.4731 1.3370
2.82 1.5047 1.4859 1.3424
2.84 1.5266 1.4898 1.3485
2.86 1.5524 1.4856 1.3554
2.88 1.5792 1.4754 1.3636
2.90 1.6023 1.4623 1.3735
2.92 1.6156 1.4498 1.3859
2.94 1.6146 1.4408 1.4014
2.96 1.5970 1.4375 1.4204
2.98 1.5634 1.4411 1.4429
3.00 1.5174 1.4514 1.4688
3.02 1.4639 1.4673 1.4978
3.04 1.4085 1.4869 1.5298
3.06 1.3558 1.5075 1.5646
3.08 1.3101 1.5266 1.6019
3.10 1.2740 1.5427 1.6410
3.12 1.2495 1.5552 1.6805
3.14 1.2372 1.5653 1.7182
3.16 1.2375 1.5749 1.7519
3.18 1.2495 1.5863 1.7792
3.20 1.2722 1.6015 1.7990
3.22 1.3042 1.6214 1.8114
3.24 1.3441 1.6459 1.8180
3.26 1.3908 1.6739 1.8216
3.28 1.4435 1.7039 1.8252
3.30 1.5014 1.7342 1.8315
3.32 1.5634 1.7639 1.8419
3.34 1.6282 1.7923 1.8565
3.36 1.6932 1.8193 1.8739
3.38 1.7556 1.8454 1.8920
3.40 1.8121 1.8709 1.9085
3.42 1.8600 1.8962 1.9218
3.44 1.8975 1.9217 1.9311
3.46 1.9239 1.9471 1.9367
3.48 1.9402 1.9720 1.9396
3.50 1.9487 1.9958 1.9411
3.52 1.9525 2.0175 1.9426
3.54 1.9546 2.0367 1.9452
3.56 1.9577 2.0531 1.9494
3.58 1.9630 2.0672 1.9555
3.60 1.9710 2.0798 1.9634
3.62 1.9808 2.0916 1.9731
3.64 1.9916 2.1035 1.9850
3.66 2.0028 2.1155 1.9999
3.68 2.0143 2.1270 2.0186
3.70 2.0269 2.1370 2.0416
3.72 2.0417 2.1444 2.0685
3.74 2.0596 2.1485 2.0979
3.76 2.0804 2.1488 2.1276
3.78 2.1035 2.1456 2.1550
3.80 2.1276 2.1399 2.1781
3.82 2.1511 2.1325 2.1957
3.84 2.1731 2.1245 2.2077
3.86 2.1934 2.1171 2.2148
3.88 2.2123 2.1114 2.2182
3.90 2.2309 2.1085 2.2195
3.92 2.2499 2.1089 2.2198
3.94 2.2693 2.1127 2.2204
3.96 2.2882 2.1195 2.2215
3.98 2.3048 2.1279 2.2229
4.00 2.3169 2.1363 2.2235
4.02 2.3230 2.1429 2.2221
4.04 2.3218 2.1467 2.2172
4.06 2.3131 2.1470 2.2079
4.08 2.2972 2.1438 2.1939
4.10 2.2749 2.1375 2.1754
4.12 2.2468 2.1286 2.1536
4.14 2.2141 2.1178 2.1296
4.16 2.1789 2.1056 2.1051
4.18 2.1436 2.0925 2.0818
4.20 2.1117 2.0791 2.0612
4.22 2.0866 2.0661 2.0445
4.24 2.0711 2.0543 2.0321
4.26 2.0667 2.0447 2.0238
4.28 2.0735 2.0383 2.0185
4.30 2.0898 2.0359 2.0149
4.32 2.1120 2.0378 2.0119
4.34 2.1362 2.0436 2.0086
4.36 2.1578 2.0519 2.0050
4.38 2.1730 2.0605 2.0012
4.40 2.1790 2.0669 1.9976
4.42 2.1742 2.0688 1.9943
4.44 2.1590 2.0645 1.9914
4.46 2.1345 2.0538 1.9883
4.48 2.1025 2.0374 1.9846
4.50 2.0648 2.0169 1.9801
4.52 2.0232 1.9937 1.9744
4.54 1.9790 1.9693 1.9677
4.56 1.9341 1.9446 1.9600
4.58 1.8910 1.9202 1.9517
4.60 1.8526 1.8967 1.9434
4.62 1.8215 1.8747 1.9357
4.64 1.7992 1.8550 1.9291
4.66 1.7855 1.8386 1.9241
4.68 1.7783 1.8264 1.9208
4.70 1.7742 1.8191 1.9191
4.72 1.7696 1.8169 1.9183
4.74 1.7618 1.8194 1.9178
4.76 1.7495 1.8255 1.9170
4.78 1.7331 1.8338 1.9155
4.80 1.7142 1.8429 1.9129
4.82 1.6948 1.8512 1.9090
4.84 1.6771 1.8579 1.9036
4.86 1.6632 1.8627 1.8966
4.88 1.6551 1.8656 1.8881
4.90 1.6540 1.8675 1.8785
4.92 1.6602 1.8692 1.8683
4.94 1.6724 1.8717 1.8586
4.96 1.6873 1.8759 1.8504
4.98 1.7004 1.8821 1.8446
5.00 1.7074 1.8907 1.8419
5.02 1.7057 1.9016 1.8423
5.04 1.6951 1.9144 1.8456
5.06 1.6783 1.9289 1.8510
5.08 1.6595 1.9445 1.8578
5.10 1.6430 1.9603 1.8652
5.12 1.6320 1.9753 1.8731
5.14 1.6280 1.9885 1.8816
5.16 1.6309 1.9991 1.8913
5.18 1.6399 2.0069 1.9028
5.20 1.6539 2.0122 1.9167
5.22 1.6721 2.0161 1.9336
5.24 1.6941 2.0200 1.9535
5.26 1.7194 2.0252 1.9763
5.28 1.7473 2.0329 2.0016
5.30 1.7765 2.0433 2.0290
5.32 1.8051 2.0564 2.0578
5.34 1.8317 2.0712 2.0873
5.36 1.8553 2.0869 2.1169
5.38 1.8762 2.1024 2.1459
5.40 1.8957 2.1169 2.1738
5.42 1.9160 2.1299 2.2003
5.44 1.9390 2.1410 2.2250
5.46 1.9657 2.1501 2.2479
5.48 1.9958 2.1573 2.2690
5.50 2.0278 2.1627 2.2883
5.52 2.0598 2.1670 2.3063
5.54 2.0902 2.1709 2.3234
5.56 2.1184 2.1755 2.3402
5.58 2.1445 2.1817 2.3572
5.60 2.1694 2.1906 2.3750
5.62 2.1938 2.2028 2.3936
5.64 2.2177 2.2182 2.4130
5.66 2.2406 2.2365 2.4325
5.68 2.2616 2.2568 2.4515
5.70 2.2797 2.2780 2.4688
5.72 2.2945 2.2994 2.4839
5.74 2.3057 2.3202 2.4964
5.76 2.3139 2.3403 2.5063
5.78 2.3201 2.3597 2.5140
5.80 2.3254 2.3787 2.5203
5.82 2.3313 2.3976 2.5255
5.84 2.3389 2.4166 2.5299
5.86 2.3491 2.4357 2.5335
5.88 2.3621 2.4549 2.5360
5.90 2.3779 2.4739 2.5374
```

Each is summed from zero, a row standing for 0.01 eV on either side, and the table gives the photon energy by which the area reaches each value. Areas are used since the mesh leaves spikes in the curve itself.

| Area under ε₂ from zero (eV) | Reached at rest by (eV) | At 300 K, pattern 1 (eV) | At 300 K, pattern 2 (eV) | Shift (meV) |
| --- | --- | --- | --- | --- |
| 0.01 | 2.018 | 1.641 | 1.681 | −357 ± 20 |
| 0.03 | 2.118 | 1.852 | 1.821 | −281 ± 16 |
| 0.1 | 2.310 | 2.082 | 2.031 | −254 ± 25 |
| 0.3 | 2.539 | 2.357 | 2.297 | −212 ± 30 |
| 1 | 3.015 | 2.908 | 2.891 | −116 ± 8 |
| 3 | 4.094 | 3.984 | 3.958 | −123 ± 13 |

The area in each window, in eV, shows how the motion changes the absorption there.

| Window (eV) | At rest | At 300 K |
| --- | --- | --- |
| 1.0 to 1.5 | 0.0000 | 0.0027 ± 0.0006 |
| 1.5 to 2.0 | 0.0077 | 0.0712 ± 0.0099 |
| 2.0 to 2.5 | 0.2430 | 0.3987 ± 0.0088 |
| 2.5 to 3.0 | 0.7272 | 0.6708 ± 0.0085 |
| 3.0 to 3.5 | 0.7570 | 0.8682 ± 0.0213 |
| 3.5 to 4.0 | 1.0487 | 1.0511 ± 0.0026 |
| 4.0 to 4.5 | 1.0866 | 1.0381 ± 0.0028 |
| 4.5 to 5.0 | 0.8863 | 0.9465 ± 0.0098 |
| 5.0 to 5.5 | 0.8825 | 1.0102 ± 0.0060 |

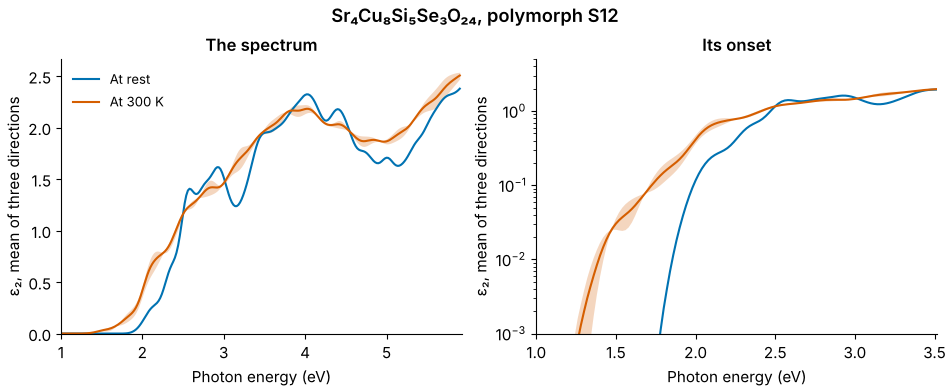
The imaginary part of the permittivity in a supercell of 132 atoms, at rest and displaced as at 300 K, on a linear and a logarithmic scale. The shading spans the two pairs of arrangements. Both curves have the same Gaussian smearing of 0.1 eV.

### Limits

The mesh's least gap at rest is 1.93 eV, against 1.91 eV at the wave vectors where the gap's shift is followed. A mesh this coarse can leave false peaks in either curve, and no finer one was tried.

The smallest areas can follow the smearing's tail and each arrangement's outermost levels, whose least gaps on the mesh are 1.51, 1.59, 1.37 and 1.34 eV. Those depend on the supercell's size, so these shifts aren't the gap's.

Electrons and holes don't interact, the gap is that of r²SCAN+rVV10, and spin–orbit coupling, thermal expansion and polar waves longer than the supercell are left out.

The bars are half the difference between two pairs of arrangements, and at least one in the last digit. They cover sampling alone, and two pairs can agree by chance.

The displacements are those of PET-MAD's harmonic phonons, and DFT's restoring work on them is 1.07 times the harmonic one.

### Wall time and hardware

VASP, r²SCAN+rVV10, self-consistent density and optical spectrum of a supercell of 132 atoms: a median of 106 min of wall time each (85 to 126 over 5 runs, to the nearest minute), on 60 virtual x86-64 CPUs of shared hosts, with one rank on each or on every other one
